# Inelastic neutron scattering: K6Rb6Tl6Hg7Au7F32, polymorph F1

The nominal charges in K6Rb6Tl6Hg7Au7F32 are K +1, Rb +1, Tl +1, Hg +1, Au +1 and F -1.

The phonons here are calculated in the learned interatomic potential that was used for the structure search.

A neutron that creates a phonon loses that phonon's energy, so the scattering at each momentum transfer Q maps the spectrum. For one mode of angular frequency ω and eigenvector e, the strength is |Σ b·exp(−Q·U·Q/2)·(Q·e)/√m|²·(n + 1)·ħ/(2ω). Σ runs over the primitive cell's N atoms, b is the natural element's coherent scattering length in pymatgen's table, U the atom's mean square displacement, m its mass and n the mode's occupation. The dynamical matrix is taken at Q with the atoms' positions in its phases, so e already holds the phase factor through which the atoms interfere. S(Q, E) is the sum of the strengths in an energy bin, averaged over the directions of Q, and divided by N and by the bin's width. Modes under 0.1 THz are left out.

Polymorph F1 is an ensemble of orderings, and the values are those of ordering F1-27 (P1, 64 atoms) alone. It stands for 94% of the weight at 300 K, which is its own and that of any other orderings that weren't calculated and are assigned to it. It is periodic, so disorder among the sites isn't included.

## Polymorph F1

The phonons are the learned potential's, from a supercell of 2368 atoms. In each of 40 shells of Q, 0.25 1/Å thick, 100 vectors were drawn at random. The table gives S(Q, E) in thousandths of fm² per meV and atom, averaged over ranges of Q in 1/Å. Empty rows are skipped. Below the optical modes the scattering comes from few of the vectors, and is the least sure. Warming fills the low modes, but its thermal factor also weakens every one-phonon line, so the warm spectrum can lie under the cold one at high energies.

| Energy (meV) | 20 K, Q 0 to 2 | 20 K, Q 2 to 4 | 20 K, Q 4 to 6 | 20 K, Q 6 to 8 | 20 K, Q 8 to 10 | 300 K, Q 2 to 10 |
| --- | --- | --- | --- | --- | --- | --- |
| 0.0 to 1.5 | 1.9 | 25.6 | 91.7 | 132.8 | 246.2 | 571.1 |
| 1.5 to 3.1 | 5.9 | 95.0 | 230.6 | 406.3 | 615.1 | 1089.1 |
| 3.1 to 4.6 | 9.0 | 122.6 | 301.9 | 545.3 | 798.3 | 1051.0 |
| 4.6 to 6.2 | 7.3 | 93.7 | 219.6 | 414.4 | 612.7 | 638.1 |
| 6.2 to 7.7 | 6.3 | 78.1 | 184.5 | 332.7 | 494.0 | 438.0 |
| 7.7 to 9.3 | 5.0 | 57.9 | 138.9 | 257.4 | 373.6 | 284.9 |
| 9.3 to 10.8 | 4.6 | 50.4 | 117.3 | 216.1 | 309.5 | 202.4 |
| 10.8 to 12.4 | 4.2 | 42.9 | 104.6 | 181.2 | 256.6 | 152.2 |
| 12.4 to 13.9 | 4.2 | 41.2 | 99.8 | 173.1 | 245.3 | 124.8 |
| 13.9 to 15.5 | 4.2 | 38.3 | 93.5 | 159.8 | 223.5 | 107.7 |
| 15.5 to 17.0 | 4.0 | 33.1 | 80.7 | 140.3 | 194.6 | 87.8 |
| 17.0 to 18.5 | 4.2 | 32.9 | 80.9 | 137.8 | 197.5 | 80.7 |
| 18.5 to 20.1 | 3.9 | 27.0 | 66.6 | 118.2 | 160.9 | 64.4 |
| 20.1 to 21.6 | 3.8 | 25.4 | 63.4 | 106.4 | 145.5 | 55.8 |
| 21.6 to 23.2 | 4.5 | 27.9 | 69.9 | 120.4 | 166.1 | 60.7 |
| 23.2 to 24.7 | 4.0 | 22.2 | 55.8 | 92.8 | 130.7 | 44.5 |
| 24.7 to 26.3 | 3.5 | 19.6 | 48.4 | 80.8 | 110.3 | 37.4 |
| 26.3 to 27.8 | 2.7 | 14.0 | 35.5 | 58.7 | 81.3 | 26.4 |
| 27.8 to 29.4 | 3.1 | 15.5 | 38.3 | 66.5 | 94.0 | 30.3 |
| 29.4 to 30.9 | 2.8 | 14.8 | 37.6 | 63.8 | 89.4 | 27.8 |
| 30.9 to 32.5 | 2.9 | 14.1 | 36.3 | 63.4 | 84.6 | 26.9 |
| 32.5 to 34.0 | 1.5 | 7.3 | 18.4 | 32.3 | 44.1 | 14.4 |
| 34.0 to 35.6 | 1.1 | 5.6 | 14.6 | 24.7 | 33.5 | 11.1 |
| 35.6 to 37.1 | 0.9 | 5.3 | 14.0 | 23.8 | 32.2 | 10.3 |
| 37.1 to 38.6 | 1.4 | 8.9 | 23.2 | 39.5 | 55.5 | 17.8 |
| 38.6 to 40.2 | 0.6 | 4.9 | 12.6 | 20.9 | 28.8 | 8.5 |
| 40.2 to 41.7 | 1.2 | 6.6 | 17.3 | 29.0 | 42.3 | 12.9 |
| 41.7 to 43.3 | 0.9 | 4.7 | 12.3 | 21.3 | 28.2 | 8.8 |
| 43.3 to 44.8 | 0.8 | 4.1 | 11.4 | 19.6 | 27.3 | 8.2 |
| 44.8 to 46.4 | 1.2 | 6.1 | 16.6 | 27.9 | 38.5 | 11.0 |
| 46.4 to 47.9 | 1.3 | 5.5 | 15.3 | 26.4 | 36.5 | 9.8 |
| 47.9 to 49.5 | 0.6 | 2.7 | 7.6 | 13.0 | 19.0 | 5.0 |
| 49.5 to 51.0 | 1.1 | 4.3 | 12.2 | 19.9 | 27.8 | 7.4 |
| 51.0 to 52.6 | 0.3 | 1.3 | 4.1 | 6.2 | 9.7 | 2.5 |
| 52.6 to 54.1 | 0.5 | 2.1 | 5.7 | 9.0 | 13.7 | 3.2 |
| 54.1 to 55.6 | 0.5 | 2.1 | 5.8 | 8.9 | 13.1 | 3.2 |
| 57.2 to 58.7 | 0.5 | 1.9 | 4.6 | 7.3 | 10.9 | 2.4 |
| 58.7 to 60.3 | 0.4 | 1.9 | 4.2 | 7.3 | 10.8 | 2.7 |

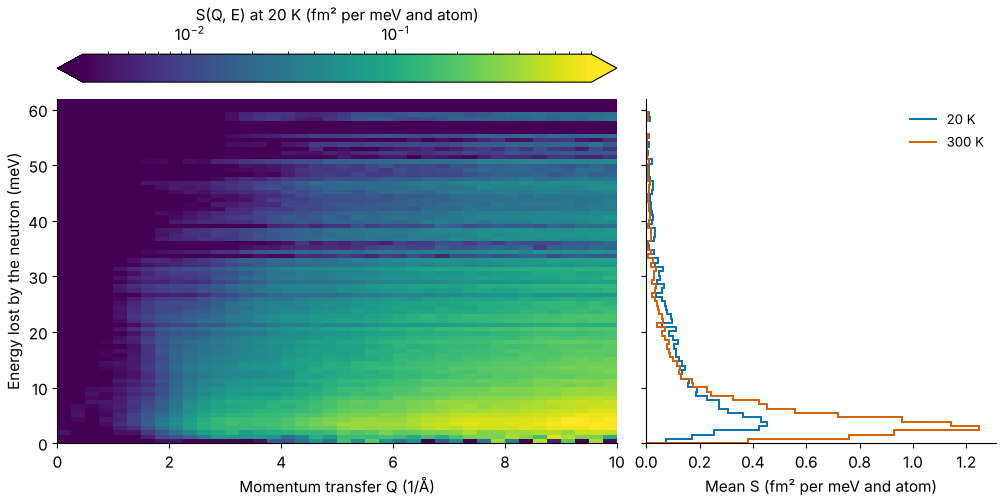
The coherent one-phonon scattering by a powder of F1 at 20 K (left, on a logarithmic scale), and its mean over Q from 2 to 10 1/Å at two temperatures (right). The speckle comes from sampling 100 vectors in each shell of Q.

These are the peaks of the mean spectrum at 20 K. A peak is a bin, 0.77 meV wide, that stands over three combined standard errors above the dip between it and any higher one. The search starts after the first bin that lies wholly above 0.1 THz, and at most the ten highest are listed.

| Energy (meV) | THz | S (fm² per meV and atom) | Standard error of S over ten batches of directions |
| --- | --- | --- | --- |
| 3.5 | 0.84 | 0.4524 | ±0.0060 |
| 11.2 | 2.71 | 0.1618 | ±0.0014 |
| 13.5 | 3.27 | 0.1448 | ±0.0013 |
| 18.2 | 4.39 | 0.1199 | ±0.0007 |
| 20.5 | 4.95 | 0.1104 | ±0.0013 |
| 22.0 | 5.33 | 0.0978 | ±0.0008 |
| 28.2 | 6.82 | 0.0678 | ±0.0010 |
| 29.8 | 7.19 | 0.0532 | ±0.0010 |
| 31.3 | 7.57 | 0.0645 | ±0.0008 |
| 32.8 | 7.94 | 0.0425 | ±0.0006 |

## Limits

As a test, six supercells were drawn from the harmonic phonons' own distribution of displacements, with zero-point motion. This is the rms force that the harmonic constants miss in them, as a share of the whole, at the first of 100, 300 and 600 K where it passes 40%. The test's supercell is smaller than the phonons', and has harmonic constants of its own. A large share need not shift an element's mean frequency much.

| T (K) | All atoms of F1 | K | Rb | Tl | Hg | Au | F |
| --- | --- | --- | --- | --- | --- | --- | --- |
| 300 | 42% | 46% | 54% | 37% | 42% | 39% | 44% |

The bars cover the sampling alone. Incoherent scattering, absorption, scattering by several phonons and the modes' widths are left out, as is which Q and E an instrument can reach. In F1 42% of the rms force at 300 K isn't harmonic, so its values at that temperature and above are rough. No separate long-range electric term is added to the phonons, so the splitting of longitudinal from transverse optical modes is missing at Γ and rough near it. Neutrons are strongly absorbed by natural Hg, and that absorption is left out.
